# The search for the structures of Sc2Ti3Si3H30

The nominal charges in Sc2Ti3Si3H30 are Sc +3, Ti +4, Si +4 and H -1. A search relaxed 36679 starts, in cells of up to 38 atoms, and found 4578 distinct states, numbered from the lowest. These energies come from a learned interatomic potential, not from DFT, and are for static structures at zero pressure. They are in meV per atom above the lowest state. A structure is given by its space group, its conventional cell in Å and degrees, and one atom of each site, with its Wyckoff position and fractional coordinates. Wave vectors and meshes refer to the primitive cell that was calculated, which isn't always the one printed. An atom's neighbours are those within 1.2 times the distance of its nearest, with each distance scaled by the two atoms' covalent radii, and any within the sum of those radii.

## The course of the search

Of the states, 40 lie within 5 meV/atom of the lowest, 114 within 10, 805 within 25, 2500 within 50 and 3164 within 100. After the first search, 3 more lineages each began from starts of their own, and then all were merged. Before the merger the first search ended at +5.1 meV/atom, and the others at +2.3, +14.0 and +0.2. No start reached the lowest state directly: it came from changing or reordering another, so a lower state may well exist. Within 50 meV/atom of it, starts reached 2495 states, 1723 of them only once and 248 twice. By the Chao1 estimate about 5958 more in that range were missed.

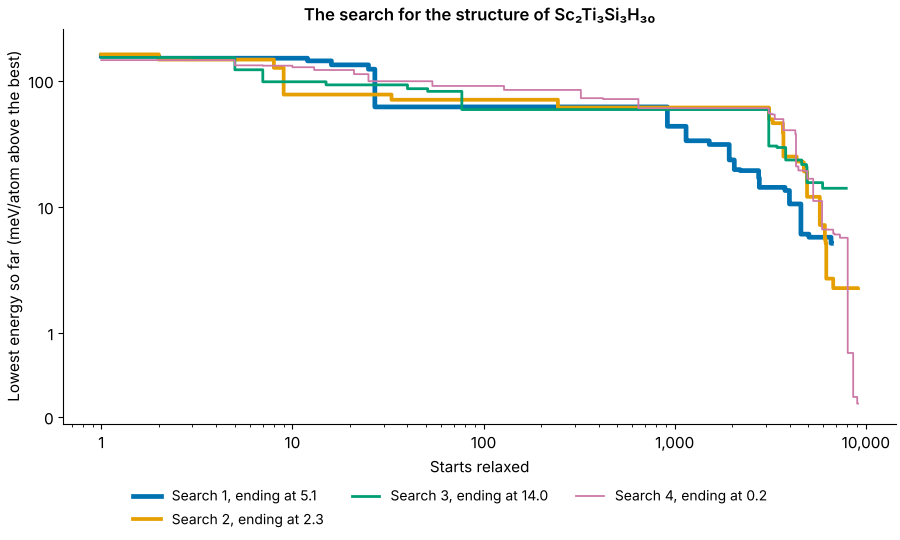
The lowest energy against the number of starts in 4 independent searches, which ended at 5.1, 2.3, 14.0 and 0.2 meV/atom above the lowest state. They were then merged, and 3,960 more starts, not shown, lowered it by 0.2 meV/atom. The energy axis is linear up to 1 meV/atom and logarithmic above.

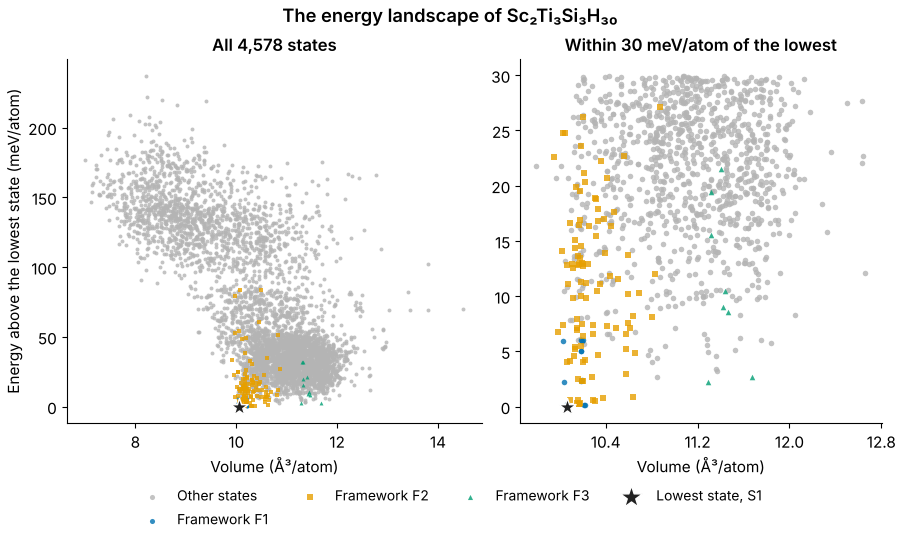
The energy and volume of the 4,578 states that the search relaxed fully, of which 1,153 lie within 30 meV/atom of the lowest. The lowest, S1, has space group P1 and 10.06 Å³/atom. Only the lower starts were followed to the end, so high states are under-counted. A framework's colour marks any state that loosely matches its geometry, in a cell of any size.

## The low-lying structures

S1, with 38 atoms in the cell that was calculated:
P1; a 4.545, b 5.442, c 17.146, α 88.5, β 82.8, γ 65.4
Sc 0.622 0.337 0.542
Sc 0.162 0.144 0.660
Ti 0.888 0.747 0.603
Ti 0.083 0.522 0.430
Ti 0.356 0.925 0.482
Si 0.255 0.504 0.921
Si 0.695 0.005 0.739
Si 0.568 0.624 0.353
H 0.177 0.474 0.190
H 0.734 0.853 0.812
H 0.261 0.457 0.632
H 0.183 0.838 0.395
H 0.330 0.210 0.758
H 0.740 0.647 0.514
H 0.777 0.457 0.632
H 0.000 0.031 0.227
H 0.823 0.063 0.236
H 0.514 0.838 0.093
H 0.226 0.662 0.992
H 0.925 0.261 0.076
H 0.066 0.802 0.692
H 0.512 0.024 0.568
H 0.838 0.209 0.758
H 0.898 0.184 0.045
H 0.347 0.633 0.851
H 0.938 0.420 0.340
H 0.569 0.803 0.691
H 0.312 0.418 0.157
H 0.220 0.647 0.514
H 0.020 0.024 0.568
H 0.539 0.754 0.276
H 0.940 0.493 0.914
H 0.698 0.838 0.395
H 0.650 0.835 0.113
H 0.989 0.220 0.451
H 0.456 0.221 0.451
H 0.413 0.420 0.340
H 0.507 0.226 0.926
Sc has 8 H at 1.97–2.12 Å; Ti has 8 H at 1.88–2.02 Å; Si has 4 or 5 H at 1.47–1.72 Å; H–H contacts of 0.74 Å.
Volume 10.06 Å³/atom. Energy 0.0 meV/atom.
By those neighbours, the Sc polyhedra share edges with one another and form chains; the Ti polyhedra share edges with one another and form sheets; no two Si share an anion. All the bonds between cations and anions together form isolated groups and sheets.

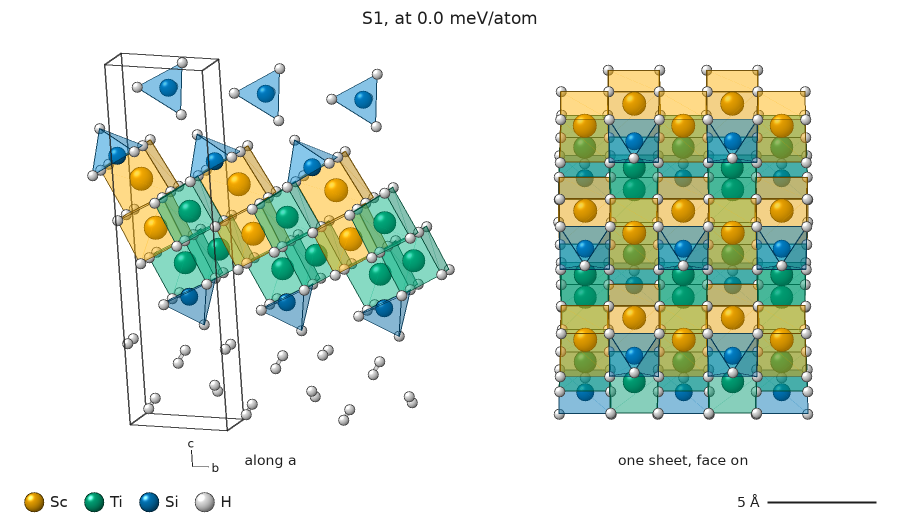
S1, at 0.0 meV/atom, seen along a (left) and as one sheet, face on (right), with its conventional cell outlined. Polyhedra are drawn round Sc, Ti and Si.

S2, with 38 atoms in the cell that was calculated:
P1; a 4.545, b 5.442, c 17.144, α 87.9, β 82.8, γ 65.4
Sc 0.636 0.306 0.549
Sc 0.092 0.505 0.430
Ti 0.903 0.717 0.608
Ti 0.177 0.118 0.661
Ti 0.368 0.899 0.487
Si 0.248 0.518 0.916
Si 0.694 0.013 0.737
Si 0.559 0.644 0.351
H 0.174 0.481 0.185
H 0.722 0.880 0.814
H 0.270 0.420 0.639
H 0.189 0.846 0.398
H 0.323 0.216 0.751
H 0.744 0.621 0.522
H 0.803 0.420 0.639
H 0.000 0.037 0.224
H 0.821 0.077 0.233
H 0.510 0.853 0.087
H 0.182 0.724 0.977
H 0.929 0.270 0.077
H 0.078 0.799 0.695
H 0.518 0.995 0.576
H 0.849 0.216 0.751
H 0.881 0.215 0.044
H 0.364 0.603 0.840
H 0.924 0.441 0.333
H 0.563 0.799 0.695
H 0.311 0.439 0.152
H 0.237 0.621 0.522
H 0.038 0.996 0.576
H 0.518 0.796 0.278
H 0.947 0.484 0.909
H 0.684 0.846 0.398
H 0.643 0.847 0.109
H 0.994 0.190 0.459
H 0.478 0.190 0.458
H 0.415 0.441 0.333
H 0.500 0.257 0.939
Sc has 8 H at 1.97–2.12 Å; Ti has 8 H at 1.88–2.02 Å; Si has 4 or 5 H at 1.47–1.72 Å; H–H contacts of 0.74 Å.
Volume 10.06 Å³/atom. Energy +0.1 meV/atom.
By those neighbours, the Sc polyhedra share edges with one another and form chains; the Ti polyhedra share edges with one another and form sheets; no two Si share an anion. All the bonds between cations and anions together form isolated groups and sheets.

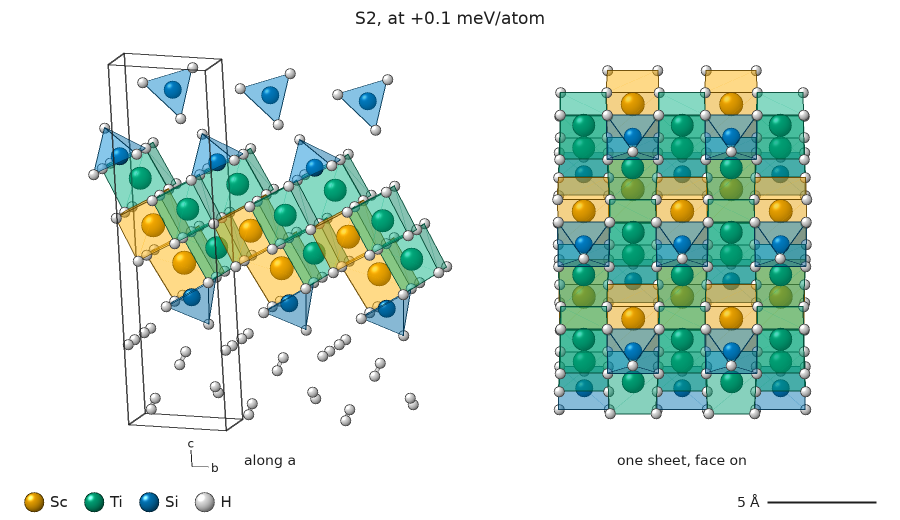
S2, at +0.1 meV/atom, seen along a (left) and as one sheet, face on (right), with its conventional cell outlined. Polyhedra are drawn round Sc, Ti and Si.

S3, with 38 atoms in the cell that was calculated:
P1; a 4.541, b 5.436, c 17.453, α 90.6, β 96.5, γ 114.7
Sc 0.365 0.654 0.459
Sc 0.904 0.834 0.343
Ti 0.631 0.237 0.399
Ti 0.828 0.484 0.569
Ti 0.100 0.074 0.517
Si 0.203 0.394 0.077
Si 0.434 0.961 0.265
Si 0.314 0.392 0.644
H 0.034 0.547 0.829
H 0.476 0.102 0.193
H 0.004 0.524 0.370
H 0.929 0.171 0.603
H 0.069 0.754 0.246
H 0.484 0.348 0.486
H 0.519 0.524 0.370
H 0.751 0.003 0.759
H 0.584 0.959 0.771
H 0.268 0.178 0.893
H 0.013 0.471 0.015
H 0.607 0.858 0.931
H 0.807 0.170 0.311
H 0.255 0.965 0.433
H 0.577 0.754 0.247
H 0.720 0.801 0.949
H 0.523 0.625 0.099
H 0.685 0.598 0.658
H 0.312 0.170 0.311
H 0.960 0.643 0.818
H 0.963 0.348 0.486
H 0.763 0.964 0.433
H 0.286 0.270 0.720
H 0.254 0.160 0.048
H 0.443 0.171 0.603
H 0.413 0.262 0.874
H 0.734 0.782 0.548
H 0.201 0.782 0.548
H 0.160 0.598 0.658
H 0.023 0.322 0.144
Sc has 8 H at 1.97–2.12 Å; Ti has 8 H at 1.87–2.02 Å; Si has 4 or 5 H at 1.48–1.72 Å; H–H contacts of 0.74 Å.
Volume 10.22 Å³/atom. Energy +0.2 meV/atom.
By those neighbours, the Sc polyhedra share edges with one another and form chains; the Ti polyhedra share edges with one another and form sheets; no two Si share an anion. All the bonds between cations and anions together form isolated groups and sheets.

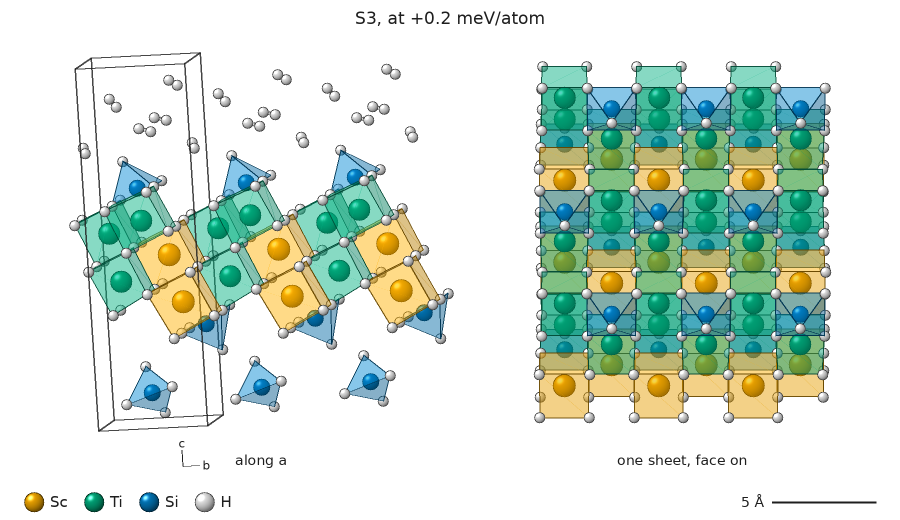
S3, at +0.2 meV/atom, seen along a (left) and as one sheet, face on (right), with its conventional cell outlined. Polyhedra are drawn round Sc, Ti and Si.

S4, with 38 atoms in the cell that was calculated:
P1; a 4.544, b 5.437, c 17.431, α 85.0, β 82.9, γ 65.3
Sc 0.818 0.722 0.550
Sc 0.468 0.533 0.434
Ti 0.498 0.307 0.609
Ti 0.175 0.902 0.661
Ti 0.141 0.134 0.490
Si 0.903 0.451 0.918
Si 0.591 0.000 0.736
Si 0.072 0.399 0.356
H 0.609 0.572 0.191
H 0.492 0.127 0.812
H 0.102 0.602 0.639
H 0.400 0.193 0.403
H 0.949 0.796 0.749
H 0.733 0.410 0.524
H 0.570 0.602 0.639
H 0.746 0.012 0.229
H 0.919 0.969 0.236
H 0.364 0.205 0.101
H 0.046 0.651 0.899
H 0.949 0.791 0.078
H 0.244 0.218 0.695
H 0.911 0.031 0.577
H 0.423 0.796 0.749
H 0.034 0.847 0.047
H 0.797 0.396 0.847
H 0.723 0.604 0.338
H 0.759 0.218 0.695
H 0.503 0.613 0.159
H 0.240 0.410 0.524
H 0.391 0.031 0.577
H 0.179 0.252 0.284
H 0.148 0.198 0.949
H 0.905 0.194 0.403
H 0.207 0.211 0.121
H 0.541 0.845 0.462
H 0.057 0.845 0.462
H 0.232 0.604 0.338
H 0.619 0.562 0.976
Sc has 8 H at 1.97–2.12 Å; Ti has 8 H at 1.87–2.02 Å; Si has 4 or 5 H at 1.48–1.72 Å; H–H contacts of 0.74 Å.
Volume 10.21 Å³/atom. Energy +0.2 meV/atom.
By those neighbours, the Sc polyhedra share edges with one another and form chains; the Ti polyhedra share edges with one another and form sheets; no two Si share an anion. All the bonds between cations and anions together form isolated groups and sheets.

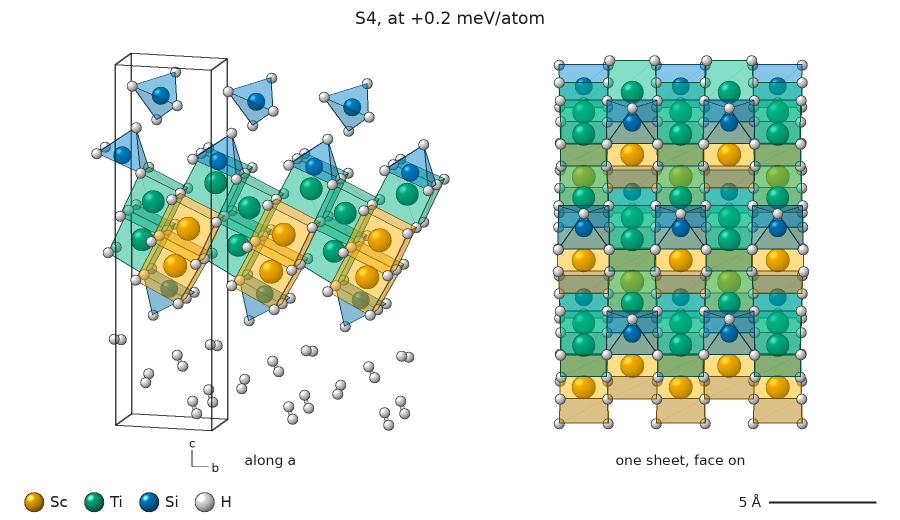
S4, at +0.2 meV/atom, seen along a (left) and as one sheet, face on (right), with its conventional cell outlined. Polyhedra are drawn round Sc, Ti and Si.

S5, with 38 atoms in the cell that was calculated:
P1; a 4.544, b 5.439, c 17.318, α 88.5, β 83.6, γ 65.3
Sc 0.479 0.675 0.460
Sc 0.932 0.871 0.342
Ti 0.209 0.267 0.399
Ti 0.025 0.489 0.570
Ti 0.748 0.087 0.518
Si 0.753 0.339 0.072
Si 0.396 0.010 0.265
Si 0.544 0.386 0.646
H 0.925 0.577 0.813
H 0.350 0.164 0.192
H 0.318 0.557 0.370
H 0.412 0.172 0.604
H 0.251 0.806 0.246
H 0.883 0.365 0.487
H 0.835 0.557 0.370
H 0.284 0.932 0.775
H 0.119 0.982 0.761
H 0.462 0.208 0.891
H 0.909 0.396 0.998
H 0.174 0.730 0.949
H 0.522 0.212 0.311
H 0.080 0.989 0.433
H 0.760 0.806 0.246
H 0.243 0.822 0.931
H 0.726 0.535 0.133
H 0.699 0.590 0.659
H 0.027 0.212 0.311
H 0.821 0.524 0.838
H 0.363 0.365 0.487
H 0.588 0.989 0.433
H 0.577 0.254 0.722
H 0.950 0.062 0.096
H 0.926 0.172 0.604
H 0.631 0.100 0.888
H 0.650 0.791 0.549
H 0.117 0.791 0.549
H 0.174 0.590 0.659
H 0.424 0.366 0.060
Sc has 8 H at 1.97–2.12 Å; Ti has 8 H at 1.88–2.02 Å; Si has 4 or 5 H at 1.47–1.72 Å; H–H contacts of 0.74 Å.
Volume 10.17 Å³/atom. Energy +0.2 meV/atom.
By those neighbours, the Sc polyhedra share edges with one another and form chains; the Ti polyhedra share edges with one another and form sheets; no two Si share an anion. All the bonds between cations and anions together form isolated groups and sheets.

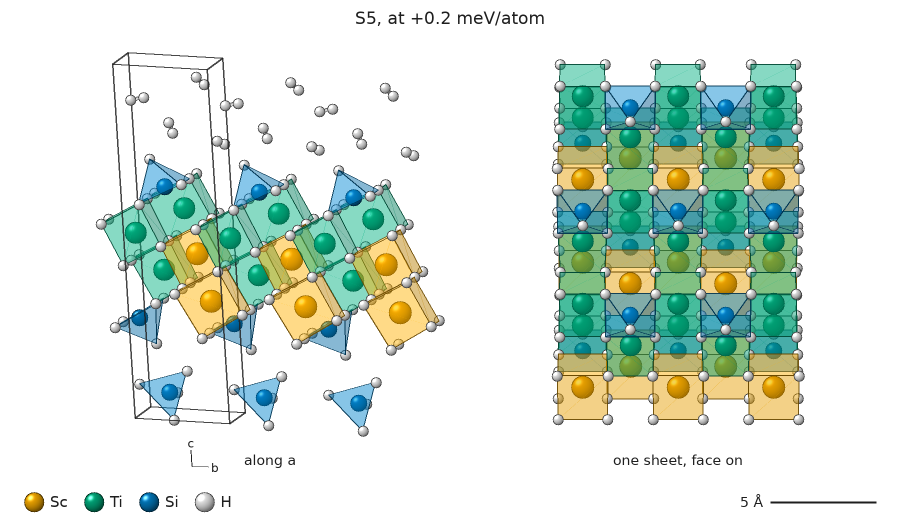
S5, at +0.2 meV/atom, seen along a (left) and as one sheet, face on (right), with its conventional cell outlined. Polyhedra are drawn round Sc, Ti and Si.

S6, with 38 atoms in the cell that was calculated:
P1; a 4.562, b 5.372, c 17.372, α 88.5, β 82.8, γ 64.9
Sc 0.094 0.509 0.430
Sc 0.166 0.146 0.660
Ti 0.630 0.327 0.545
Ti 0.895 0.743 0.603
Ti 0.366 0.913 0.486
Si 0.253 0.509 0.921
Si 0.697 0.009 0.738
Si 0.564 0.644 0.351
H 0.179 0.476 0.187
H 0.737 0.855 0.810
H 0.282 0.452 0.630
H 0.193 0.850 0.398
H 0.332 0.220 0.756
H 0.739 0.630 0.519
H 0.774 0.451 0.630
H 0.004 0.038 0.221
H 0.829 0.071 0.232
H 0.512 0.842 0.092
H 0.218 0.673 0.991
H 0.914 0.275 0.074
H 0.069 0.804 0.691
H 0.521 0.026 0.570
H 0.836 0.219 0.756
H 0.901 0.183 0.045
H 0.347 0.638 0.852
H 0.929 0.433 0.334
H 0.574 0.805 0.691
H 0.312 0.418 0.154
H 0.243 0.629 0.519
H 0.017 0.026 0.570
H 0.524 0.795 0.278
H 0.941 0.497 0.914
H 0.685 0.850 0.398
H 0.644 0.840 0.114
H 0.979 0.204 0.460
H 0.486 0.204 0.460
H 0.425 0.434 0.334
H 0.507 0.228 0.927
Sc has 8 H at 1.96–2.11 Å; Ti has 8 H at 1.88–1.93 Å; Si has 4 or 5 H at 1.47–1.70 Å; H–H contacts of 0.74 Å.
Volume 10.07 Å³/atom. Energy +0.2 meV/atom.
By those neighbours, no two Sc share an anion; the Ti polyhedra share edges with one another and form sheets; no two Si share an anion. All the bonds between cations and anions together form isolated groups and sheets.

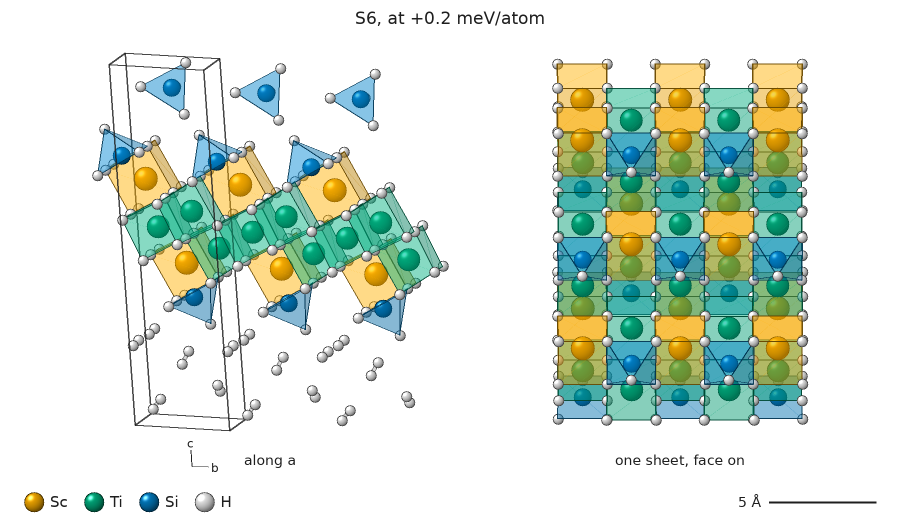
S6, at +0.2 meV/atom, seen along a (left) and as one sheet, face on (right), with its conventional cell outlined. Polyhedra are drawn round Sc, Ti and Si.

S7, with 38 atoms in the cell that was calculated:
P1; a 4.547, b 5.439, c 17.320, α 88.5, β 83.5, γ 65.3
Sc 0.469 0.701 0.453
Sc 0.016 0.505 0.570
Ti 0.200 0.289 0.394
Ti 0.924 0.887 0.342
Ti 0.738 0.109 0.513
Si 0.761 0.331 0.077
Si 0.405 0.989 0.266
Si 0.551 0.367 0.648
H 0.925 0.564 0.817
H 0.371 0.123 0.191
H 0.299 0.585 0.364
H 0.425 0.164 0.601
H 0.250 0.785 0.253
H 0.868 0.387 0.479
H 0.832 0.585 0.364
H 0.291 0.924 0.775
H 0.118 0.968 0.768
H 0.463 0.206 0.892
H 0.914 0.396 0.005
H 0.180 0.723 0.955
H 0.537 0.204 0.308
H 0.065 0.011 0.426
H 0.776 0.786 0.253
H 0.241 0.814 0.932
H 0.745 0.514 0.141
H 0.695 0.572 0.666
H 0.022 0.204 0.308
H 0.818 0.514 0.842
H 0.361 0.387 0.479
H 0.586 0.011 0.426
H 0.594 0.217 0.721
H 0.954 0.048 0.098
H 0.920 0.164 0.601
H 0.624 0.090 0.895
H 0.629 0.819 0.542
H 0.113 0.819 0.542
H 0.186 0.572 0.666
H 0.428 0.369 0.066
Sc has 8 H at 1.97–2.12 Å; Ti has 8 H at 1.88–2.01 Å; Si has 4 or 5 H at 1.47–1.72 Å; H–H contacts of 0.74 Å.
Volume 10.17 Å³/atom. Energy +0.2 meV/atom.
By those neighbours, the Sc polyhedra share edges with one another and form chains; the Ti polyhedra share edges with one another and form sheets; no two Si share an anion. All the bonds between cations and anions together form isolated groups and sheets.

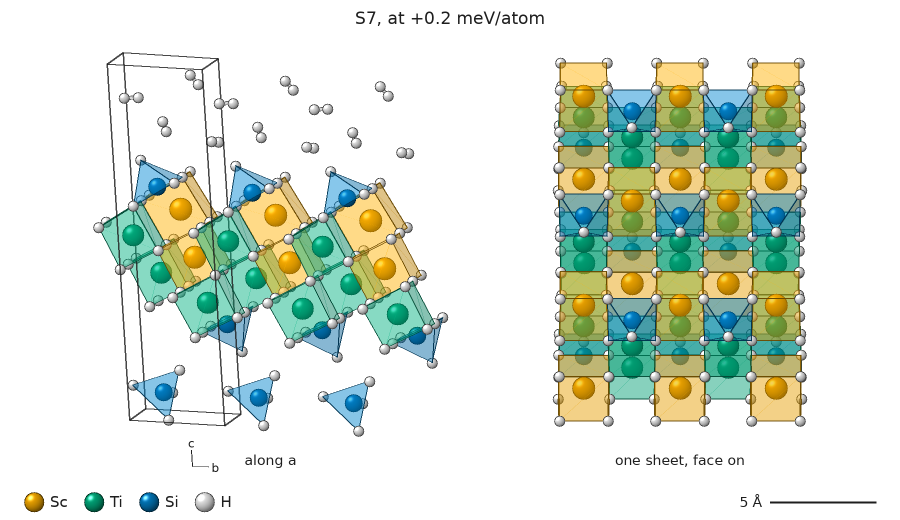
S7, at +0.2 meV/atom, seen along a (left) and as one sheet, face on (right), with its conventional cell outlined. Polyhedra are drawn round Sc, Ti and Si.

S8, with 38 atoms in the cell that was calculated:
P1; a 4.544, b 5.439, c 17.332, α 97.0, β 90.3, γ 114.7
Sc 0.204 0.393 0.541
Sc 0.632 0.244 0.658
Ti 0.922 0.826 0.602
Ti 0.773 0.535 0.430
Ti 0.486 0.958 0.482
Si 0.792 0.443 0.934
Si 0.080 0.136 0.737
Si 0.308 0.608 0.354
H 0.764 0.395 0.164
H 0.019 0.011 0.809
H 0.025 0.547 0.630
H 0.167 0.839 0.396
H 0.932 0.348 0.755
H 0.613 0.692 0.514
H 0.541 0.547 0.630
H 0.061 0.965 0.234
H 0.942 0.019 0.224
H 0.338 0.785 0.106
H 0.728 0.479 0.017
H 0.964 0.044 0.053
H 0.216 0.916 0.689
H 0.799 0.090 0.567
H 0.439 0.348 0.755
H 0.127 0.142 0.044
H 0.131 0.479 0.927
H 0.466 0.399 0.341
H 0.721 0.916 0.690
H 0.628 0.348 0.190
H 0.093 0.692 0.514
H 0.307 0.090 0.568
H 0.358 0.710 0.278
H 0.741 0.648 0.894
H 0.682 0.839 0.396
H 0.415 0.698 0.118
H 0.393 0.242 0.452
H 0.861 0.242 0.452
H 0.941 0.399 0.341
H 0.570 0.165 0.898
Sc has 8 H at 1.97–2.12 Å; Ti has 8 H at 1.88–2.02 Å; Si has 4 or 5 H at 1.47–1.72 Å; H–H contacts of 0.74 Å.
Volume 10.15 Å³/atom. Energy +0.3 meV/atom.
By those neighbours, the Sc polyhedra share edges with one another and form chains; the Ti polyhedra share edges with one another and form sheets; no two Si share an anion. All the bonds between cations and anions together form isolated groups and sheets.

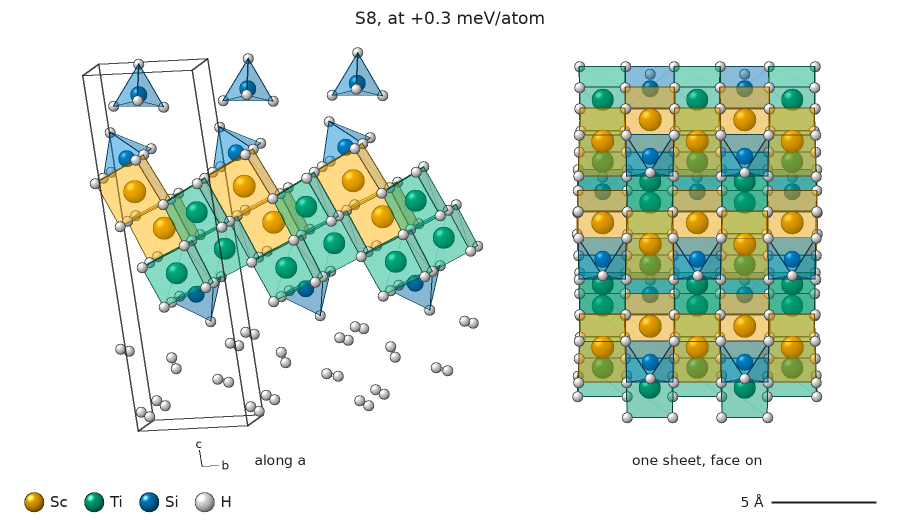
S8, at +0.3 meV/atom, seen along a (left) and as one sheet, face on (right), with its conventional cell outlined. Polyhedra are drawn round Sc, Ti and Si.

S9, with 38 atoms in the cell that was calculated:
P1; a 4.562, b 5.370, c 17.556, α 86.0, β 83.4, γ 64.9
Sc 0.476 0.506 0.431
Sc 0.193 0.874 0.658
Ti 0.835 0.690 0.544
Ti 0.516 0.277 0.602
Ti 0.153 0.104 0.487
Si 0.905 0.337 0.927
Si 0.590 0.011 0.735
Si 0.079 0.370 0.353
H 0.507 0.569 0.185
H 0.481 0.167 0.807
H 0.105 0.568 0.628
H 0.407 0.164 0.399
H 0.939 0.802 0.753
H 0.749 0.388 0.519
H 0.613 0.568 0.628
H 0.789 0.920 0.224
H 0.914 0.967 0.232
H 0.327 0.210 0.112
H 0.692 0.390 0.999
H 0.096 0.725 0.046
H 0.261 0.216 0.689
H 0.921 0.993 0.570
H 0.436 0.801 0.753
H 0.943 0.822 0.067
H 0.737 0.541 0.867
H 0.730 0.580 0.336
H 0.754 0.216 0.689
H 0.663 0.514 0.161
H 0.245 0.388 0.519
H 0.424 0.993 0.570
H 0.187 0.217 0.281
H 0.984 0.058 0.901
H 0.915 0.164 0.399
H 0.284 0.094 0.108
H 0.565 0.812 0.460
H 0.057 0.812 0.460
H 0.233 0.580 0.336
H 0.207 0.359 0.939
Sc has 8 H at 1.96–2.11 Å; Ti has 8 H at 1.88–1.93 Å; Si has 4 or 5 H at 1.47–1.70 Å; H–H contacts of 0.74 Å.
Volume 10.18 Å³/atom. Energy +0.3 meV/atom.
By those neighbours, no two Sc share an anion; the Ti polyhedra share edges with one another and form sheets; no two Si share an anion. All the bonds between cations and anions together form isolated groups and sheets.

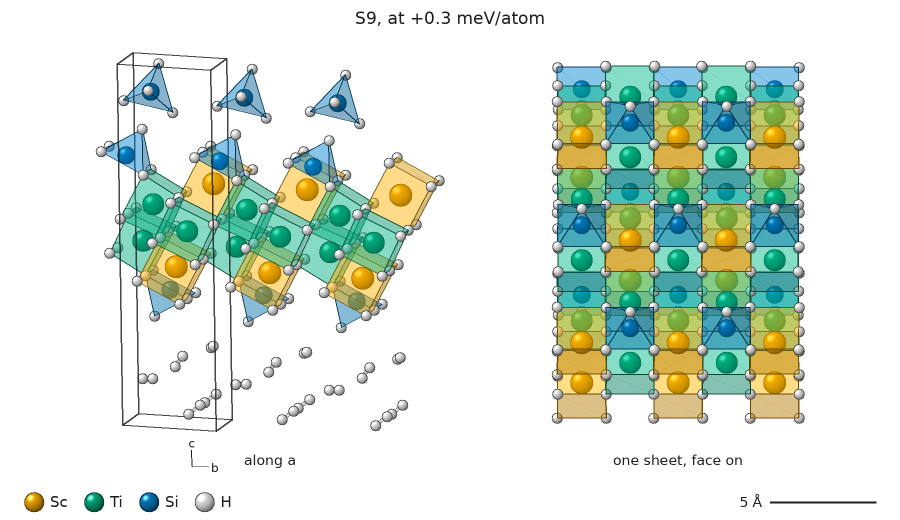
S9, at +0.3 meV/atom, seen along a (left) and as one sheet, face on (right), with its conventional cell outlined. Polyhedra are drawn round Sc, Ti and Si.

S10, with 38 atoms in the cell that was calculated:
P1; a 4.547, b 5.438, c 17.651, α 81.3, β 83.7, γ 65.3
Sc 0.884 0.672 0.545
Sc 0.256 0.830 0.661
Ti 0.574 0.244 0.605
Ti 0.506 0.522 0.436
Ti 0.194 0.103 0.487
Si 0.967 0.236 0.924
Si 0.667 0.943 0.737
Si 0.077 0.444 0.361
H 0.510 0.599 0.191
H 0.572 0.074 0.809
H 0.179 0.525 0.633
H 0.430 0.216 0.402
H 0.018 0.732 0.756
H 0.787 0.371 0.518
H 0.663 0.525 0.633
H 0.741 0.059 0.242
H 0.906 0.019 0.223
H 0.303 0.298 0.100
H 0.806 0.197 0.999
H 0.524 0.725 0.031
H 0.331 0.161 0.691
H 0.975 0.978 0.571
H 0.509 0.734 0.756
H 0.610 0.811 0.012
H 0.730 0.453 0.874
H 0.716 0.652 0.348
H 0.826 0.160 0.691
H 0.549 0.718 0.192
H 0.307 0.371 0.518
H 0.467 0.977 0.571
H 0.162 0.337 0.286
H 0.098 0.979 0.889
H 0.916 0.216 0.402
H 0.154 0.374 0.123
H 0.583 0.817 0.457
H 0.116 0.817 0.457
H 0.240 0.652 0.348
H 0.232 0.314 0.934
Sc has 8 H at 1.97–2.12 Å; Ti has 8 H at 1.88–2.02 Å; Si has 4 or 5 H at 1.47–1.72 Å; H–H contacts of 0.74 Å.
Volume 10.30 Å³/atom. Energy +0.5 meV/atom.
By those neighbours, the Sc polyhedra share edges with one another and form chains; the Ti polyhedra share edges with one another and form sheets; no two Si share an anion. All the bonds between cations and anions together form isolated groups and sheets.

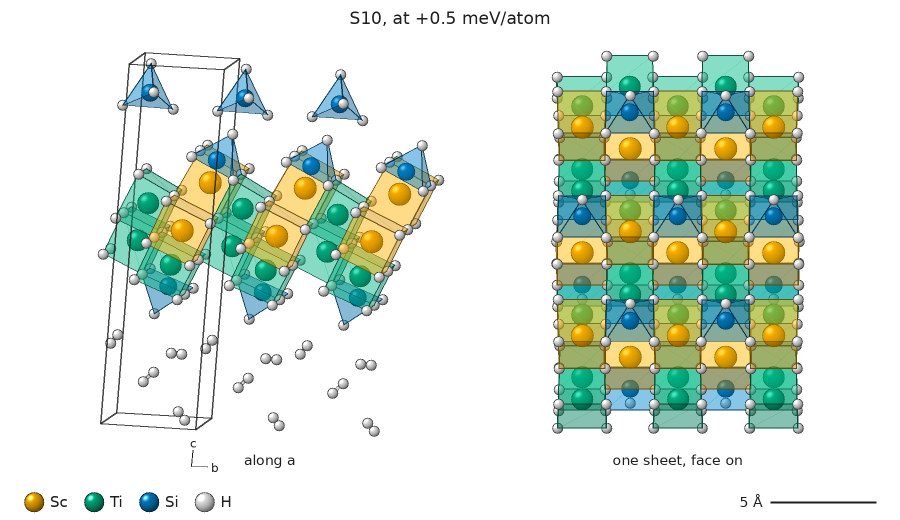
S10, at +0.5 meV/atom, seen along a (left) and as one sheet, face on (right), with its conventional cell outlined. Polyhedra are drawn round Sc, Ti and Si.

S11, with 38 atoms in the cell that was calculated:
P1; a 4.574, b 5.375, c 17.306, α 93.9, β 91.5, γ 115.2
Sc 0.844 0.497 0.434
Sc 0.708 0.180 0.663
Ti 0.276 0.338 0.548
Ti 0.995 0.766 0.607
Ti 0.557 0.911 0.490
Si 0.479 0.690 0.912
Si 0.156 0.062 0.741
Si 0.396 0.614 0.355
H 0.728 0.370 0.193
H 0.096 0.927 0.814
H 0.109 0.480 0.633
H 0.262 0.831 0.402
H 0.013 0.275 0.758
H 0.670 0.635 0.523
H 0.602 0.480 0.633
H 0.144 0.972 0.229
H 0.008 0.013 0.231
H 0.433 0.797 0.102
H 0.757 0.648 0.943
H 0.112 0.101 0.081
H 0.290 0.846 0.695
H 0.882 0.042 0.574
H 0.516 0.275 0.759
H 0.161 0.143 0.042
H 0.493 0.703 0.827
H 0.538 0.401 0.338
H 0.798 0.846 0.695
H 0.816 0.378 0.157
H 0.174 0.635 0.523
H 0.379 0.042 0.574
H 0.457 0.750 0.282
H 0.489 0.951 0.948
H 0.754 0.831 0.402
H 0.466 0.679 0.114
H 0.444 0.197 0.463
H 0.951 0.197 0.463
H 0.036 0.401 0.338
H 0.175 0.456 0.928
Sc has 8 H at 1.96–2.11 Å; Ti has 8 H at 1.88–1.93 Å; Si has 4 or 5 H at 1.47–1.69 Å; H–H contacts of 0.74 Å.
Volume 10.09 Å³/atom. Energy +0.6 meV/atom.
By those neighbours, no two Sc share an anion; the Ti polyhedra share edges with one another and form sheets; no two Si share an anion. All the bonds between cations and anions together form isolated groups and sheets.

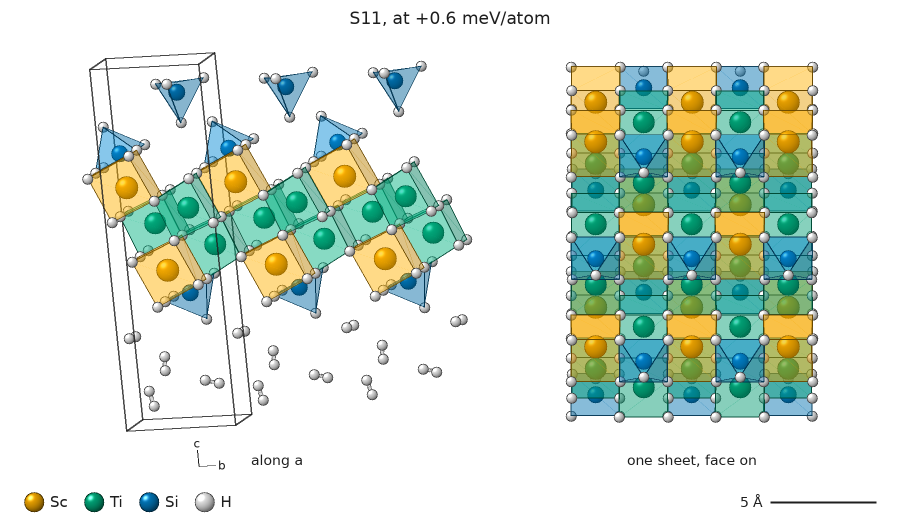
S11, at +0.6 meV/atom, seen along a (left) and as one sheet, face on (right), with its conventional cell outlined. Polyhedra are drawn round Sc, Ti and Si.

S12, with 38 atoms in the cell that was calculated:
P1; a 4.547, b 5.438, c 17.285, α 94.5, β 92.0, γ 114.7
Sc 0.445 0.328 0.550
Sc 0.879 0.164 0.667
Ti 0.166 0.753 0.610
Ti 0.008 0.483 0.439
Ti 0.723 0.900 0.491
Si 0.894 0.291 0.978
Si 0.332 0.049 0.745
Si 0.539 0.565 0.363
H 0.994 0.399 0.181
H 0.276 0.918 0.818
H 0.271 0.471 0.639
H 0.400 0.791 0.405
H 0.186 0.259 0.763
H 0.853 0.630 0.523
H 0.787 0.471 0.639
H 0.289 0.945 0.242
H 0.183 0.998 0.222
H 0.566 0.719 0.109
H 0.050 0.575 0.014
H 0.976 0.113 0.026
H 0.465 0.833 0.698
H 0.042 0.021 0.576
H 0.693 0.258 0.763
H 0.539 0.198 0.970
H 0.754 0.708 0.870
H 0.696 0.357 0.350
H 0.970 0.833 0.698
H 0.844 0.293 0.195
H 0.333 0.630 0.523
H 0.549 0.021 0.576
H 0.584 0.677 0.287
H 0.011 0.276 0.900
H 0.914 0.791 0.405
H 0.625 0.656 0.139
H 0.630 0.188 0.461
H 0.097 0.188 0.460
H 0.171 0.357 0.350
H 0.578 0.647 0.877
Sc has 8 H at 1.97–2.12 Å; Ti has 8 H at 1.88–2.02 Å; Si has 4 or 5 H at 1.47–1.72 Å; H–H contacts of 0.74–0.75 Å.
Volume 10.16 Å³/atom. Energy +0.6 meV/atom.
By those neighbours, the Sc polyhedra share edges with one another and form chains; the Ti polyhedra share edges with one another and form sheets; no two Si share an anion. All the bonds between cations and anions together form isolated groups and sheets.

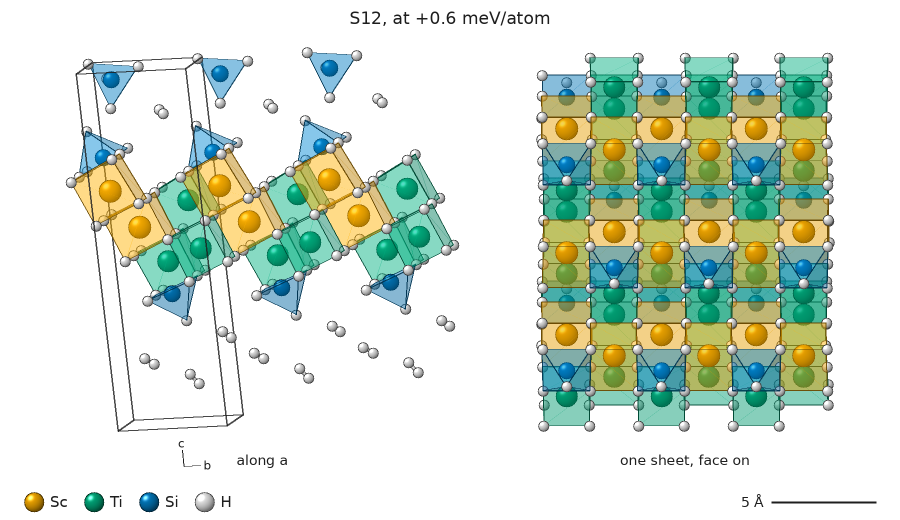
S12, at +0.6 meV/atom, seen along a (left) and as one sheet, face on (right), with its conventional cell outlined. Polyhedra are drawn round Sc, Ti and Si.

S13, with 38 atoms in the cell that was calculated:
P1; a 4.566, b 5.368, c 17.841, α 81.4, β 88.9, γ 64.9
Sc 0.501 0.028 0.436
Sc 0.742 0.511 0.661
Ti 0.122 0.769 0.548
Ti 0.429 0.146 0.605
Ti 0.814 0.393 0.491
Si 0.033 0.843 0.923
Si 0.330 0.324 0.737
Si 0.914 0.214 0.359
H 0.489 0.215 0.188
H 0.425 0.121 0.808
H 0.835 0.837 0.631
H 0.577 0.390 0.405
H 0.979 0.524 0.755
H 0.212 0.088 0.523
H 0.328 0.836 0.632
H 0.257 0.716 0.234
H 0.087 0.766 0.219
H 0.690 0.608 0.099
H 0.186 0.815 0.998
H 0.477 0.247 0.029
H 0.667 0.149 0.691
H 0.031 0.451 0.573
H 0.483 0.521 0.754
H 0.388 0.181 0.011
H 0.276 0.668 0.875
H 0.266 0.015 0.342
H 0.174 0.150 0.692
H 0.445 0.096 0.188
H 0.716 0.088 0.523
H 0.528 0.451 0.573
H 0.820 0.414 0.288
H 0.899 0.137 0.887
H 0.069 0.390 0.405
H 0.842 0.505 0.120
H 0.408 0.702 0.465
H 0.916 0.702 0.465
H 0.764 0.015 0.343
H 0.770 0.751 0.933
Sc has 8 H at 1.96–2.11 Å; Ti has 8 H at 1.88–1.93 Å; Si has 4 or 5 H at 1.47–1.70 Å; H–H contacts of 0.74 Å.
Volume 10.29 Å³/atom. Energy +0.6 meV/atom.
By those neighbours, no two Sc share an anion; the Ti polyhedra share edges with one another and form sheets; no two Si share an anion. All the bonds between cations and anions together form isolated groups and sheets.

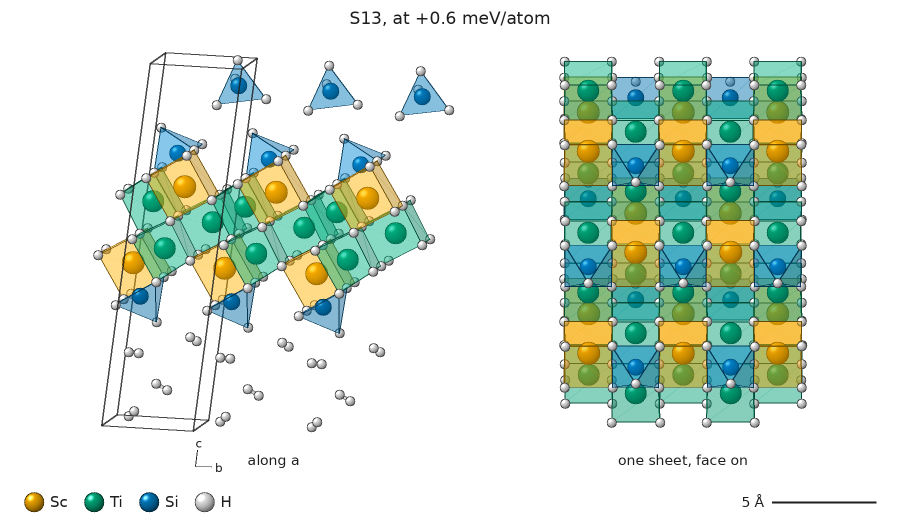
S13, at +0.6 meV/atom, seen along a (left) and as one sheet, face on (right), with its conventional cell outlined. Polyhedra are drawn round Sc, Ti and Si.

S14, with 38 atoms in the cell that was calculated:
P1; a 4.561, b 5.369, c 17.997, α 81.7, β 83.3, γ 64.9
Sc 0.437 0.486 0.564
Sc 0.690 0.184 0.342
Ti 0.064 0.335 0.453
Ti 0.374 0.766 0.396
Ti 0.753 0.905 0.510
Si 0.205 0.661 0.083
Si 0.282 0.071 0.266
Si 0.844 0.600 0.641
H 0.402 0.386 0.793
H 0.382 0.940 0.195
H 0.274 0.482 0.371
H 0.003 0.819 0.596
H 0.433 0.286 0.250
H 0.656 0.630 0.478
H 0.782 0.482 0.371
H 0.017 0.974 0.771
H 0.156 0.014 0.767
H 0.720 0.739 0.894
H 0.067 0.570 0.028
H 0.751 0.198 0.953
H 0.124 0.852 0.311
H 0.471 0.040 0.429
H 0.931 0.286 0.249
H 0.626 0.150 0.971
H 0.966 0.749 0.148
H 0.693 0.385 0.657
H 0.617 0.851 0.311
H 0.342 0.357 0.832
H 0.153 0.630 0.478
H 0.974 0.040 0.429
H 0.746 0.732 0.712
H 0.283 0.893 0.048
H 0.510 0.819 0.596
H 0.633 0.682 0.873
H 0.852 0.189 0.536
H 0.345 0.188 0.536
H 0.196 0.385 0.657
H 0.503 0.428 0.110
Sc has 8 H at 1.96–2.11 Å; Ti has 8 H at 1.88–1.93 Å; Si has 4 or 5 H at 1.48–1.70 Å; H–H contacts of 0.74 Å.
Volume 10.37 Å³/atom. Energy +0.8 meV/atom.

S15, with 38 atoms in the cell that was calculated:
P1; a 4.543, b 5.435, c 18.158, α 82.8, β 86.8, γ 65.3
Sc 0.907 0.710 0.549
Sc 0.303 0.870 0.661
Ti 0.608 0.283 0.607
Ti 0.507 0.559 0.443
Ti 0.205 0.141 0.493
Si 0.870 0.380 0.913
Si 0.729 0.983 0.735
Si 0.063 0.480 0.371
H 0.451 0.665 0.194
H 0.648 0.111 0.805
H 0.219 0.564 0.634
H 0.425 0.252 0.411
H 0.084 0.773 0.753
H 0.804 0.409 0.523
H 0.703 0.565 0.634
H 0.697 0.109 0.254
H 0.868 0.052 0.241
H 0.209 0.331 0.115
H 0.809 0.148 0.951
H 0.489 0.816 0.042
H 0.383 0.201 0.691
H 0.003 0.016 0.574
H 0.576 0.773 0.752
H 0.326 0.823 0.036
H 0.559 0.605 0.889
H 0.699 0.688 0.358
H 0.878 0.201 0.691
H 0.503 0.736 0.220
H 0.324 0.409 0.523
H 0.495 0.016 0.574
H 0.133 0.371 0.298
H 0.033 0.473 0.964
H 0.911 0.252 0.411
H 0.090 0.403 0.144
H 0.589 0.854 0.464
H 0.121 0.854 0.464
H 0.224 0.688 0.358
H 0.079 0.293 0.847
Sc has 8 H at 1.97–2.12 Å; Ti has 8 H at 1.87–2.02 Å; Si has 4 or 5 H at 1.48–1.72 Å; H–H contacts of 0.74 Å.
Volume 10.64 Å³/atom. Energy +0.8 meV/atom.

S16, with 38 atoms in the cell that was calculated:
P1; a 4.442, b 5.497, c 17.202, α 88.2, β 82.9, γ 66.2
Sc 0.155 0.164 0.659
Sc 0.354 0.936 0.480
Ti 0.616 0.354 0.542
Ti 0.884 0.760 0.602
Ti 0.091 0.512 0.430
Si 0.254 0.502 0.920
Si 0.694 0.009 0.740
Si 0.590 0.590 0.350
H 0.174 0.457 0.188
H 0.733 0.855 0.812
H 0.270 0.470 0.630
H 0.206 0.806 0.388
H 0.327 0.214 0.758
H 0.745 0.640 0.515
H 0.761 0.470 0.630
H 0.015 0.014 0.225
H 0.835 0.045 0.235
H 0.519 0.825 0.091
H 0.230 0.662 0.989
H 0.941 0.250 0.076
H 0.066 0.820 0.690
H 0.517 0.048 0.570
H 0.840 0.212 0.759
H 0.888 0.190 0.045
H 0.353 0.621 0.848
H 0.963 0.384 0.342
H 0.556 0.821 0.690
H 0.326 0.411 0.159
H 0.227 0.640 0.516
H 0.994 0.048 0.570
H 0.571 0.705 0.271
H 0.929 0.494 0.914
H 0.722 0.806 0.388
H 0.655 0.827 0.112
H 0.955 0.240 0.456
H 0.474 0.240 0.456
H 0.430 0.384 0.342
H 0.502 0.228 0.927
Sc has 8 H at 1.97–2.12 Å; Ti has 8 H at 1.85–1.97 Å; Si has 4 or 5 H at 1.47–1.70 Å; H–H contacts of 0.74 Å.
Volume 10.04 Å³/atom. Energy +2.3 meV/atom.

S17, with 38 atoms in the cell that was calculated:
P1; a 3.183, b 5.155, c 26.175, α 92.5, β 90.9, γ 90.0
Sc 0.705 0.427 0.836
Sc 0.171 0.577 0.569
Ti 0.201 0.915 0.806
Ti 0.186 0.892 0.684
Ti 0.674 0.106 0.596
Si 0.694 0.171 0.743
Si 0.693 0.636 0.741
Si 0.184 0.385 0.663
H 0.712 0.042 0.429
H 0.494 0.582 0.370
H 0.596 0.571 0.251
H 0.506 0.555 0.135
H 0.235 0.957 0.946
H 0.767 0.943 0.067
H 0.633 0.490 0.384
H 0.988 0.069 0.206
H 0.169 0.169 0.558
H 0.099 0.632 0.481
H 0.682 0.878 0.650
H 0.622 0.405 0.923
H 0.668 0.378 0.549
H 0.251 0.980 0.974
H 0.706 0.908 0.845
H 0.221 0.506 0.480
H 0.157 0.081 0.332
H 0.100 0.970 0.190
H 0.696 0.046 0.085
H 0.159 0.537 0.018
H 0.384 0.459 0.149
H 0.027 0.981 0.318
H 0.696 0.488 0.270
H 0.812 0.493 0.923
H 0.699 0.062 0.457
H 0.670 0.807 0.550
H 0.208 0.207 0.853
H 0.176 0.910 0.611
H 0.251 0.439 0.035
H 0.206 0.643 0.852
Sc has 6 H at 1.95–2.32 Å (uncounted ones from 2.34); Ti has 3 to 7 H at 1.82–1.94 Å; H–H contacts of 0.74–0.76 Å; Ti–Ti contacts of 3.04 Å.
Volume 11.29 Å³/atom. Energy +2.3 meV/atom.

S27, with 38 atoms in the cell that was calculated:
P1; a 3.337, b 4.870, c 26.603, α 89.2, β 88.4, γ 90.0
Sc 0.662 0.445 0.162
Sc 0.602 0.493 0.436
Ti 0.154 0.953 0.197
Ti 0.630 0.205 0.308
Ti 0.110 0.988 0.400
Si 0.640 0.735 0.261
Si 0.145 0.411 0.243
Si 0.622 0.709 0.348
H 0.128 0.013 0.571
H 0.823 0.447 0.631
H 0.852 0.445 0.750
H 0.730 0.423 0.863
H 0.165 0.962 0.055
H 0.720 0.023 0.936
H 0.954 0.557 0.620
H 0.146 0.926 0.804
H 0.602 0.940 0.438
H 0.468 0.512 0.520
H 0.124 0.198 0.339
H 0.573 0.477 0.077
H 0.099 0.703 0.450
H 0.149 0.949 0.028
H 0.661 0.014 0.168
H 0.695 0.505 0.521
H 0.463 0.944 0.673
H 0.268 0.036 0.815
H 0.852 0.923 0.923
H 0.212 0.413 0.976
H 0.601 0.534 0.853
H 0.334 0.051 0.685
H 0.956 0.542 0.733
H 0.792 0.439 0.077
H 0.114 0.999 0.543
H 0.100 0.263 0.449
H 0.168 0.691 0.144
H 0.614 0.201 0.382
H 0.361 0.518 0.967
H 0.166 0.218 0.141
Sc has 7 or 8 H at 1.99–2.30 Å; Ti has 3 to 7 H at 1.85–2.03 Å; H–H contacts of 0.74–0.76 Å; Ti–Si contacts of 2.56 Å.
Volume 11.37 Å³/atom. Energy +3.2 meV/atom.
By those neighbours, the Sc polyhedra share edges with one another and form chains; the Ti polyhedra share corners and edges with one another and form chains; no two Si share an anion. All the bonds between cations and anions together form isolated groups and sheets.

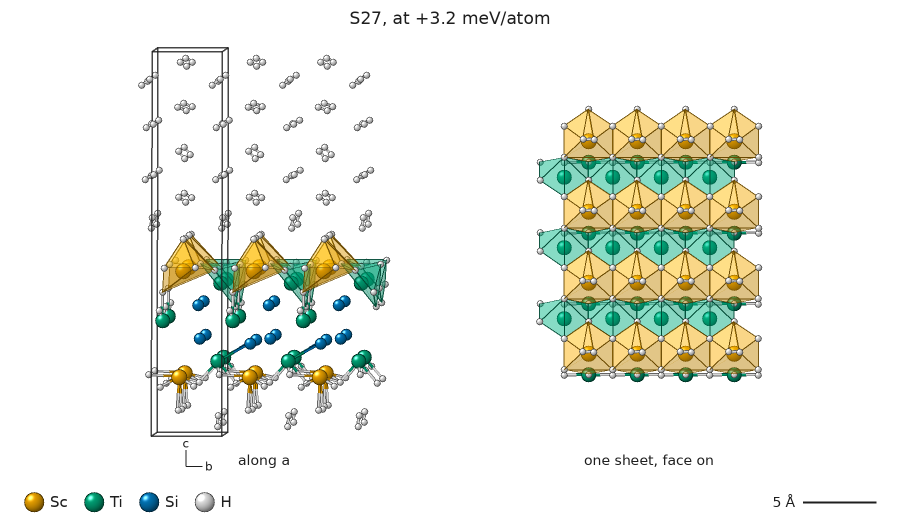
S27, at +3.2 meV/atom, seen along a (left) and as one sheet, face on (right), with its conventional cell outlined. Polyhedra are drawn round Sc and Ti where four to nine neighbours enclose it.

S28, with 38 atoms in the cell that was calculated:
P1; a 3.324, b 4.858, c 26.837, α 85.2, β 88.6, γ 90.0
Sc 0.319 0.450 0.844
Sc 0.374 0.104 0.569
Ti 0.826 0.956 0.807
Ti 0.348 0.743 0.698
Ti 0.867 0.579 0.606
Si 0.356 0.271 0.658
Si 0.835 0.512 0.763
Si 0.339 0.197 0.744
H 0.855 0.698 0.433
H 0.259 0.162 0.373
H 0.191 0.209 0.252
H 0.195 0.253 0.137
H 0.813 0.896 0.949
H 0.304 0.891 0.066
H 0.132 0.271 0.383
H 0.774 0.722 0.201
H 0.374 0.552 0.568
H 0.507 0.166 0.485
H 0.855 0.770 0.666
H 0.190 0.428 0.929
H 0.876 0.324 0.555
H 0.825 0.875 0.976
H 0.320 0.886 0.837
H 0.279 0.164 0.485
H 0.615 0.679 0.329
H 0.659 0.836 0.187
H 0.168 0.781 0.077
H 0.810 0.303 0.029
H 0.321 0.356 0.148
H 0.742 0.795 0.318
H 0.100 0.302 0.270
H 0.410 0.389 0.929
H 0.872 0.669 0.460
H 0.876 0.880 0.556
H 0.816 0.671 0.864
H 0.363 0.787 0.624
H 0.657 0.404 0.037
H 0.814 0.195 0.862
Sc has 7 or 8 H at 1.99–2.30 Å; Ti has 3 to 7 H at 1.86–2.03 Å; H–H contacts of 0.74–0.76 Å; Ti–Si contacts of 2.54–2.57 Å.
Volume 11.36 Å³/atom. Energy +3.4 meV/atom.
By those neighbours, the Sc polyhedra share edges with one another and form chains; the Ti polyhedra share corners and edges with one another and form chains; no two Si share an anion. All the bonds between cations and anions together form isolated groups and sheets.

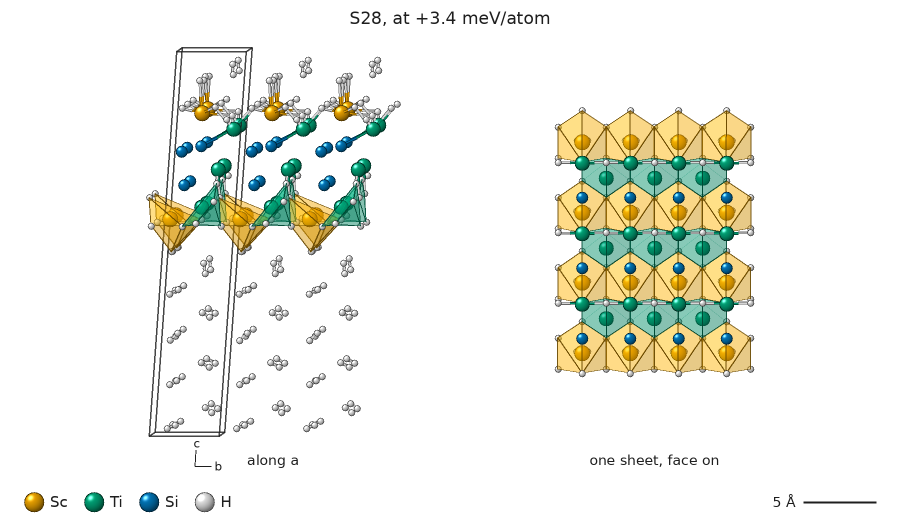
S28, at +3.4 meV/atom, seen along a (left) and as one sheet, face on (right), with its conventional cell outlined. Polyhedra are drawn round Sc and Ti where four to nine neighbours enclose it.

S52, with 38 atoms in the cell that was calculated:
P1; a 3.149, b 5.688, c 25.290, α 83.8, β 87.5, γ 90.0
Sc 0.199 0.930 0.435
Sc 0.774 0.013 0.225
Ti 0.237 0.238 0.327
Ti 0.710 0.466 0.405
Ti 0.277 0.494 0.217
Si 0.803 0.699 0.141
Si 0.748 0.570 0.297
Si 0.731 0.893 0.345
H 0.102 0.982 0.528
H 0.563 0.934 0.631
H 0.186 0.854 0.744
H 0.911 0.344 0.931
H 0.385 0.288 0.045
H 0.768 0.252 0.945
H 0.979 0.304 0.681
H 0.640 0.291 0.818
H 0.694 0.160 0.456
H 0.231 0.870 0.530
H 0.213 0.276 0.398
H 0.803 0.969 0.141
H 0.289 0.209 0.180
H 0.275 0.209 0.066
H 0.780 0.351 0.208
H 0.457 0.403 0.583
H 0.116 0.401 0.688
H 0.502 0.350 0.797
H 0.121 0.819 0.861
H 0.341 0.798 0.997
H 0.011 0.864 0.884
H 0.703 0.840 0.643
H 0.027 0.765 0.755
H 0.688 0.721 0.462
H 0.539 0.409 0.555
H 0.203 0.601 0.422
H 0.275 0.815 0.221
H 0.263 0.184 0.257
H 0.459 0.749 0.975
H 0.824 0.677 0.084
Sc has 6 or 8 H at 1.92–2.17 Å; Ti has 2 to 6 H at 1.80–2.16 Å; Si has 0 or 2 H at 1.48–1.53 Å; H–H contacts of 0.74–0.75 Å; Ti–Si contacts of 2.51–2.52 Å; Ti–Ti contacts of 2.93–2.99 Å.
Volume 11.84 Å³/atom. Energy +5.7 meV/atom.
By those neighbours, the Sc polyhedra share edges and faces with one another and form chains; the Ti polyhedra share corners and edges with one another and form chains; no two Si share an anion. All the bonds between cations and anions together form isolated groups and sheets.

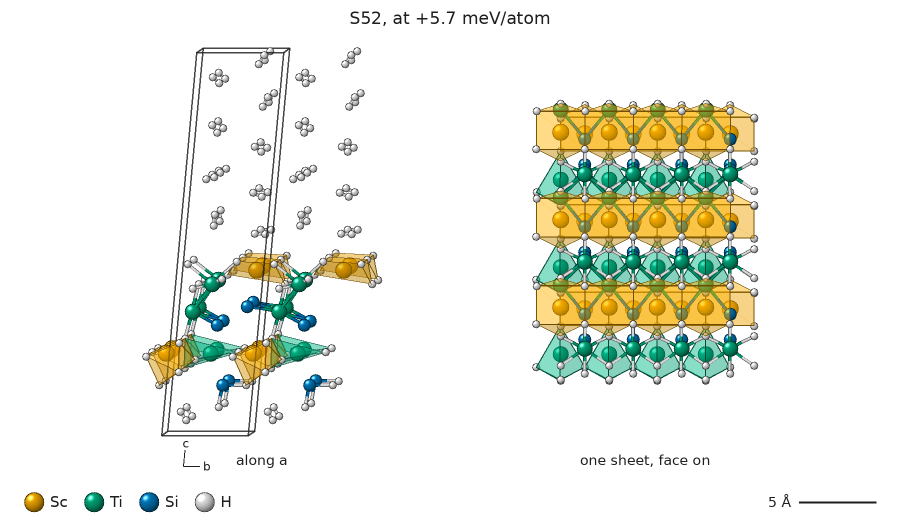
S52, at +5.7 meV/atom, seen along a (left) and as one sheet, face on (right), with its conventional cell outlined. Polyhedra are drawn round Sc and Ti where four to nine neighbours enclose it.

S89, with 38 atoms in the cell that was calculated:
P1; a 3.141, b 5.695, c 25.633, α 89.7, β 86.5, γ 90.0
Sc 0.824 0.339 0.574
Sc 0.222 0.315 0.780
Ti 0.772 0.591 0.679
Ti 0.310 0.860 0.603
Ti 0.718 0.791 0.787
Si 0.182 0.960 0.862
Si 0.257 0.908 0.709
Si 0.281 0.254 0.661
H 0.902 0.884 0.436
H 0.449 0.895 0.348
H 0.842 0.864 0.243
H 0.121 0.507 0.071
H 0.586 0.506 0.956
H 0.265 0.427 0.056
H 0.980 0.310 0.306
H 0.389 0.315 0.189
H 0.335 0.580 0.552
H 0.796 0.890 0.463
H 0.806 0.667 0.610
H 0.181 0.229 0.862
H 0.700 0.487 0.823
H 0.705 0.434 0.936
H 0.214 0.643 0.797
H 0.389 0.325 0.433
H 0.829 0.375 0.325
H 0.523 0.371 0.208
H 0.940 0.946 0.132
H 0.534 0.990 0.002
H 0.081 0.995 0.111
H 0.309 0.801 0.339
H 0.000 0.777 0.232
H 0.338 0.146 0.546
H 0.390 0.455 0.433
H 0.819 0.002 0.585
H 0.720 0.115 0.783
H 0.738 0.502 0.748
H 0.650 0.944 0.024
H 0.152 0.908 0.918
Sc has 6 or 8 H at 1.92–2.17 Å; Ti has 2 to 6 H at 1.80–2.18 Å; Si has 0 or 2 H at 1.48–1.53 Å; H–H contacts of 0.74 Å; Ti–Si contacts of 2.51–2.52 Å; Ti–Ti contacts of 2.93–3.00 Å.
Volume 12.05 Å³/atom. Energy +8.3 meV/atom.
By those neighbours, the Sc polyhedra share edges and faces with one another and form chains; the Ti polyhedra share corners and edges with one another and form chains; no two Si share an anion. All the bonds between cations and anions together form isolated groups and sheets.

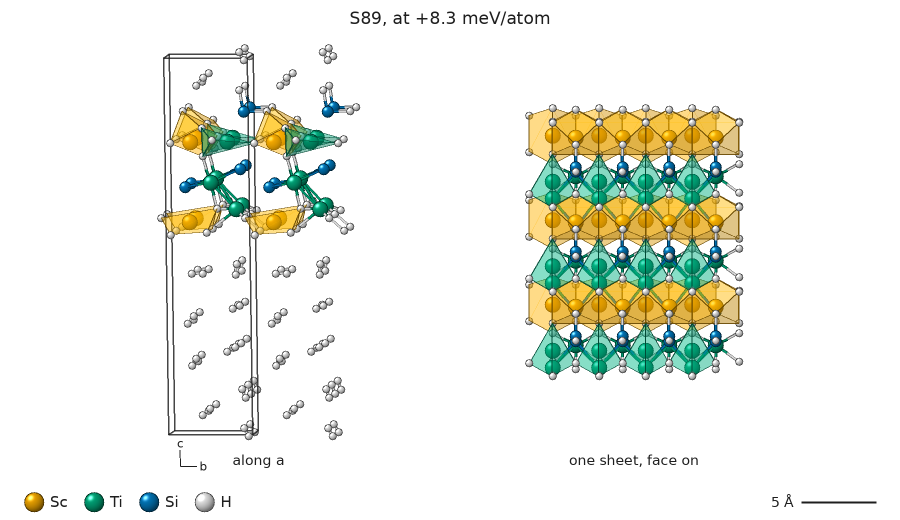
S89, at +8.3 meV/atom, seen along a (left) and as one sheet, face on (right), with its conventional cell outlined. Polyhedra are drawn round Sc and Ti where four to nine neighbours enclose it.

S170, with 38 atoms in the cell that was calculated:
P1; a 3.251, b 5.226, c 26.694, α 93.0, β 90.6, γ 90.1
Sc 0.330 0.491 0.829
Sc 0.805 0.175 0.568
Ti 0.827 0.960 0.801
Ti 0.817 0.932 0.684
Ti 0.315 0.429 0.659
Si 0.822 0.546 0.741
Si 0.810 0.673 0.598
Si 0.322 0.188 0.742
H 0.345 0.591 0.445
H 0.766 0.569 0.340
H 0.551 0.520 0.232
H 0.279 0.518 0.114
H 0.800 0.004 0.936
H 0.293 0.080 0.048
H 0.851 0.655 0.360
H 0.870 0.029 0.182
H 0.805 0.565 0.543
H 0.676 0.097 0.425
H 0.317 0.770 0.677
H 0.834 0.260 0.846
H 0.263 0.435 0.914
H 0.780 0.011 0.963
H 0.329 0.887 0.829
H 0.826 0.176 0.412
H 0.081 0.040 0.301
H 0.750 0.107 0.164
H 0.409 0.991 0.063
H 0.946 0.584 0.017
H 0.408 0.598 0.132
H 0.205 0.132 0.287
H 0.431 0.623 0.245
H 0.301 0.122 0.525
H 0.265 0.701 0.461
H 0.309 0.195 0.608
H 0.830 0.700 0.851
H 0.813 0.238 0.649
H 0.797 0.476 0.016
H 0.416 0.544 0.915
Sc has 6 or 7 H at 1.94–2.33 Å; Ti has 3 or 4 H at 1.78–1.96 Å; Si has 0 or 1 H at 1.54 Å; H–H contacts of 0.74–0.75 Å; Ti–Si contacts of 2.57 Å.
Volume 11.92 Å³/atom. Energy +12.1 meV/atom.
By those neighbours, the Sc polyhedra share edges with one another and form chains; the Ti polyhedra share corners with one another and form chains and sheets; no two Si share an anion. All the bonds between cations and anions together form isolated groups and sheets.

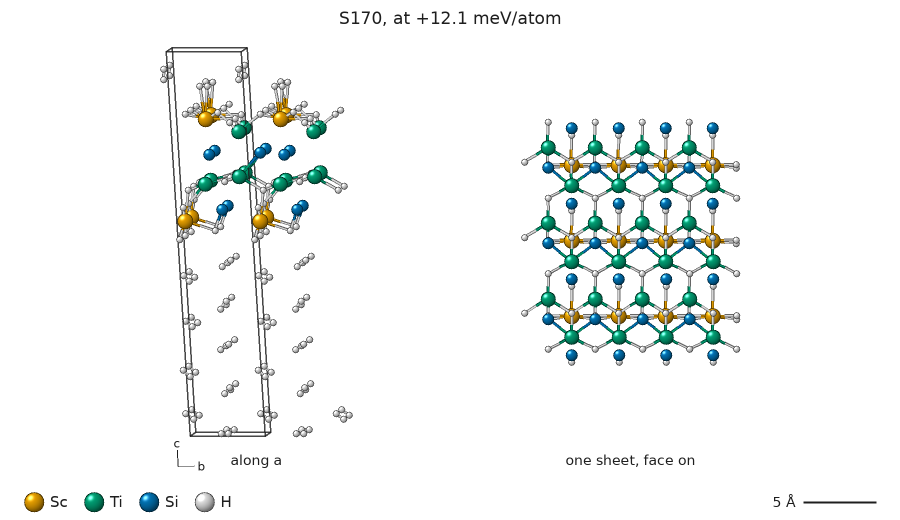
S170, at +12.1 meV/atom, seen along a (left) and as one sheet, face on (right), with its conventional cell outlined.

S172, with 38 atoms in the cell that was calculated:
P1; a 3.208, b 5.069, c 29.600, α 91.2, β 91.2, γ 90.1
Sc 0.804 0.318 0.831
Sc 0.255 0.487 0.581
Ti 0.297 0.807 0.802
Ti 0.276 0.810 0.695
Ti 0.771 0.285 0.667
Si 0.787 0.065 0.750
Si 0.260 0.996 0.611
Si 0.786 0.541 0.746
H 0.767 0.765 0.397
H 0.311 0.243 0.345
H 0.139 0.221 0.230
H 0.998 0.214 0.124
H 0.915 0.372 0.908
H 0.461 0.613 0.068
H 0.187 0.134 0.354
H 0.413 0.732 0.188
H 0.318 0.828 0.927
H 0.425 0.985 0.488
H 0.768 0.910 0.659
H 0.306 0.535 0.845
H 0.277 0.175 0.697
H 0.720 0.287 0.908
H 0.804 0.799 0.836
H 0.898 0.645 0.394
H 0.714 0.629 0.282
H 0.548 0.635 0.176
H 0.322 0.702 0.081
H 0.800 0.138 0.029
H 0.851 0.124 0.135
H 0.595 0.726 0.296
H 0.027 0.132 0.245
H 0.748 0.483 0.541
H 0.259 0.917 0.474
H 0.762 0.501 0.619
H 0.308 0.092 0.845
H 0.270 0.493 0.658
H 0.943 0.203 0.014
H 0.324 0.833 0.952
Sc has 5 or 6 H at 1.95–2.31 Å; Ti has 4 or 6 H at 1.83–2.00 Å; Si has 0 or 2 H at 2.18 Å; H–H contacts of 0.74–0.76 Å; Ti–Ti contacts of 3.01–3.02 Å.
Volume 12.66 Å³/atom. Energy +12.1 meV/atom.
By those neighbours, the Sc polyhedra share edges with one another and form chains; the Ti polyhedra share corners and edges with one another and form chains and sheets; the Si polyhedra share corners with one another and form isolated groups and chains. All the bonds between cations and anions together form isolated groups and sheets.

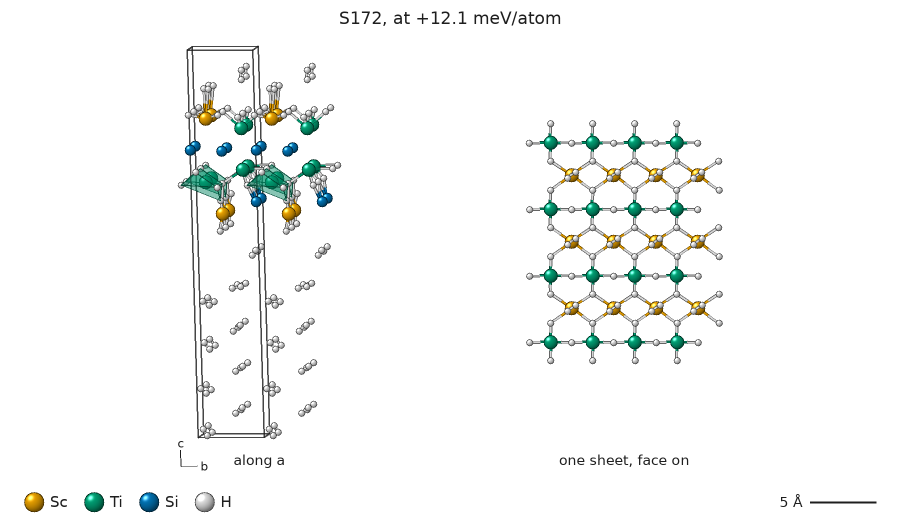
S172, at +12.1 meV/atom, seen along a (left) and as one sheet, face on (right), with its conventional cell outlined. Polyhedra are drawn round Ti where four to nine neighbours enclose it.

S975, with 38 atoms in the cell that was calculated:
P1; a 3.189, b 5.825, c 25.595, α 87.4, β 89.5, γ 90.0
Sc 0.013 0.824 0.438
Sc 0.029 0.745 0.235
Ti 0.516 0.337 0.404
Ti 0.521 0.793 0.334
Ti 0.526 0.270 0.262
Si 0.020 0.103 0.342
Si 0.032 0.178 0.185
Si 0.022 0.484 0.323
H 0.557 0.210 0.550
H 0.107 0.328 0.669
H 0.453 0.134 0.785
H 0.455 0.719 0.880
H 0.955 0.642 0.000
H 0.593 0.807 0.891
H 0.622 0.901 0.691
H 0.960 0.695 0.791
H 0.510 0.835 0.483
H 0.451 0.317 0.558
H 0.012 0.166 0.437
H 0.034 0.927 0.165
H 0.506 0.721 0.089
H 0.104 0.679 0.979
H 0.562 0.601 0.097
H 0.165 0.761 0.573
H 0.467 0.852 0.673
H 0.110 0.641 0.773
H 0.092 0.220 0.895
H 0.614 0.119 0.026
H 0.963 0.283 0.914
H 0.951 0.401 0.682
H 0.603 0.216 0.796
H 0.013 0.473 0.441
H 0.993 0.714 0.591
H 0.516 0.677 0.403
H 0.530 0.538 0.215
H 0.526 0.920 0.264
H 0.467 0.178 0.044
H 0.037 0.295 0.132
Sc has 5 or 6 H at 1.97–2.07 Å; Ti has 2 or 5 H at 1.86–2.04 Å; Si has 0 or 2 H at 1.48–1.57 Å; H–H contacts of 0.74 Å; Ti–Si contacts of 2.42–2.43 Å.
Volume 12.50 Å³/atom. Energy +27.5 meV/atom.
By those neighbours, the Sc polyhedra share edges with one another and form chains; the Ti polyhedra share corners and edges with one another and form chains; no two Si share an anion. All the bonds between cations and anions together form isolated groups and sheets.

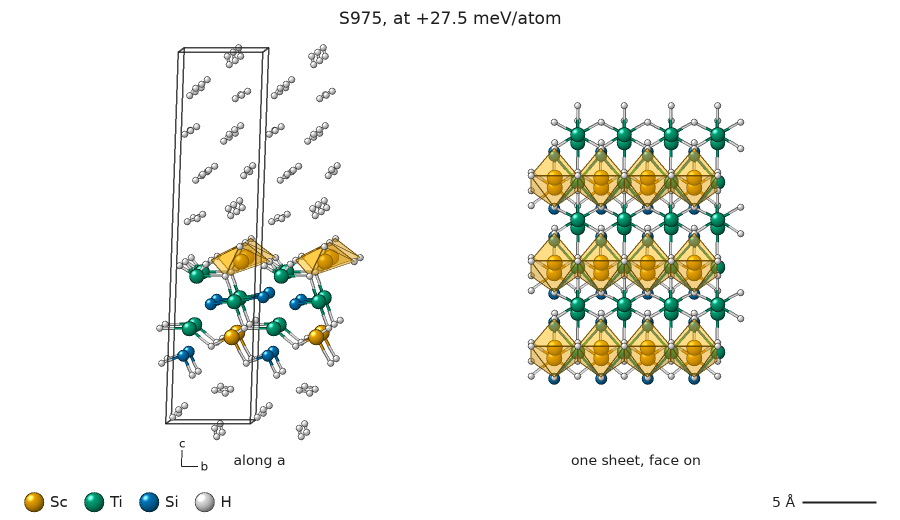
S975, at +27.5 meV/atom, seen along a (left) and as one sheet, face on (right), with its conventional cell outlined. Polyhedra are drawn round Sc where four to nine neighbours enclose it.

The lowest state's formation energy from the elements is -0.139 eV per atom. It lies at +91.4 meV/atom against the lowest mixture of the competing phases that were tried. At 0 K in this potential, Sc2Ti3Si3H30 is unstable against decomposition into TiSi2, TiH2, ScH3 and H2. In this potential, at 100 K Sc2Ti3Si3H30 is unstable, and would split into ScH3, TiSi and H2 gas; at 200, 300 and 450 K it is unstable, and would split into ScH2, TiSi and H2 gas; at 600 K it is unstable, and would split into Sc2Ti3Si4, ScH2, Ti5Si4 and H2 gas; at 750 K it is unstable, and would split into Sc2Ti3Si4, ScH2, Ti5Si3H and H2 gas; at 900 K it is unstable, and would split into Sc2Ti3Si4, ScH2, Ti5Si3 and H2 gas.
